# Carrier masses and polarons: Y2Si3Se3F30, polymorph F2

The bands are VASP's, in r²SCAN, with a Hubbard U where the polymorph has one.

The nominal charges in Y2Si3Se3F30 are Y +3, Si +4, Se +4 and F -1.

## Carrier masses and polarons of Y2Si3Se3F30 (F2)

The values are those of state F2-1, which stands for the polymorph.

### The bands

The cell, in Å, is the one relaxed in r²SCAN+rVV10, with 38 atoms. Tensors below are in its Cartesian frame, directions in square brackets are the nearest short multiples of its vectors, within 8°, and k-points are fractions of its reciprocal vectors.

```
    6.1291    -0.0163    -0.0068
    1.2977     7.5170     0.0023
    0.7248     2.8374    11.6618
```

The density was found in r²SCAN without spin–orbit coupling, in VASP, with plane waves to 500 eV on a 4×4×3 mesh. rVV10, which serves the forces, is left out.

VASP printed these iterations, with the energy, its change and the residuals:

```
       N       E                     dE             d eps       ncg     rms          rms(c)
DAV:   1    -0.316534376395E+03   -0.31653E+03   -0.62659E+00 11667   0.155E+01    0.445E+00
DAV:   2    -0.316412018727E+03    0.12236E+00   -0.77882E-01 12828   0.528E+00    0.311E+00
DAV:   3    -0.316403130083E+03    0.88886E-02   -0.88662E-02 12675   0.138E+00    0.149E+00
DAV:   4    -0.316400848340E+03    0.22817E-02   -0.16866E-02 13008   0.895E-01    0.497E-01
DAV:   5    -0.316398451128E+03    0.23972E-02   -0.40595E-03 13242   0.463E-01    0.152E-01
DAV:   6    -0.316398325773E+03    0.12536E-03   -0.21250E-03 13161   0.230E-01    0.114E-01
DAV:   7    -0.316398197405E+03    0.12837E-03   -0.23341E-04  8715   0.174E-01    0.269E-02
DAV:   8    -0.316398136609E+03    0.60795E-04   -0.37011E-04  9471   0.895E-02    0.324E-02
DAV:   9    -0.316398054666E+03    0.81943E-04   -0.40390E-05  6069   0.617E-02    0.167E-02
DAV:  10    -0.316398023361E+03    0.31305E-04   -0.56050E-05  6357   0.423E-02    0.775E-03
DAV:  11    -0.316398023079E+03    0.28194E-06   -0.26853E-05  5844   0.344E-02
   1 F= -.31639802E+03 E0= -.31639802E+03  d E =-.100575E-22
```

Transport needs the bands' slopes within a few kT of each edge, which a uniform mesh smooths over where a valley is narrow. So the levels were found on an 8×6×4 mesh. No band bends sharply enough near an edge to need a finer spacing there. The mesh has 100 distinct k-points. 14 valence and 5 conduction bands come within 1.2 eV of the edges, and BoltzTraP2 fitted each by a Fourier series that reaches 89 Å in real space. The density, the levels and the fit took 16 minutes on 60 CPUs.

These are the levels in eV that VASP returned at those k-points, beginning with the nearest to either edge. V1 is the highest valence level and C1 the lowest conduction level.

| k | V3 | V2 | V1 | C1 | C2 | C3 |
| --- | --- | --- | --- | --- | --- | --- |
| (0.5, 0, 0) | −2.3887 | −2.2027 | −1.8705 | 3.6801 | 3.7102 | 3.9970 |
| (0.125, 0.167, 0.25) | −2.3714 | −2.2433 | −1.8587 | 3.7364 | 3.8115 | 3.9457 |
| (0.5, 0.167, 0.25) | −2.3822 | −2.2106 | −1.8712 | 3.6807 | 3.7140 | 3.9971 |
| (0, 0, 0) | −2.3682 | −2.2340 | −1.8591 | 3.7449 | 3.8291 | 3.9315 |
| (0.125, 0.167, 0) | −2.3710 | −2.2407 | −1.8594 | 3.7360 | 3.8139 | 3.9442 |
| (0.25, 0.167, 0.25) | −2.3738 | −2.2346 | −1.8595 | 3.7130 | 3.7728 | 3.9693 |
| (0.25, 0.167, 0) | −2.3733 | −2.2312 | −1.8606 | 3.7115 | 3.7754 | 3.9680 |
| (0.125, 0, 0) | −2.3706 | −2.2291 | −1.8607 | 3.7343 | 3.8126 | 3.9416 |
| (0.5, 0.333, 0.5) | −2.3697 | −2.2234 | −1.8719 | 3.6828 | 3.7208 | 3.9968 |
| (0.125, 0.167, 0.5) | −2.3704 | −2.2431 | −1.8610 | 3.7391 | 3.8095 | 3.9420 |
| (0.5, 0.167, 0) | −2.3824 | −2.2097 | −1.8704 | 3.6829 | 3.7120 | 3.9963 |
| (0.25, 0.167, 0.5) | −2.3722 | −2.2345 | −1.8611 | 3.7164 | 3.7695 | 3.9658 |
| (0.5, 0.333, 0.25) | −2.3699 | −2.2239 | −1.8715 | 3.6830 | 3.7212 | 3.9977 |
| (0.5, 0, 0.25) | −2.3890 | −2.2034 | −1.8706 | 3.6831 | 3.7069 | 3.9946 |
| (0.5, 0.5, 0.5) | −2.3665 | −2.2296 | −1.8721 | 3.6831 | 3.7257 | 3.9979 |
| (0, 0, 0.25) | −2.3690 | −2.2347 | −1.8613 | 3.7470 | 3.8281 | 3.9279 |
| (0.125, 0.167, −0.25) | −2.3701 | −2.2407 | −1.8618 | 3.7387 | 3.8120 | 3.9403 |
| (0.125, 0, 0.25) | −2.3712 | −2.2307 | −1.8619 | 3.7375 | 3.8106 | 3.9382 |
| (0.25, 0.167, −0.25) | −2.3715 | −2.2311 | −1.8620 | 3.7146 | 3.7724 | 3.9645 |
| (0, 0.167, 0) | −2.3686 | −2.2419 | −1.8621 | 3.7468 | 3.8290 | 3.9304 |
| (0, 0.167, 0.25) | −2.3685 | −2.2430 | −1.8621 | 3.7460 | 3.8268 | 3.9325 |
| (0.25, 0.333, 0.25) | −2.3695 | −2.2506 | −1.8622 | 3.7133 | 3.7794 | 3.9697 |
| (0.25, 0.333, 0.5) | −2.3688 | −2.2520 | −1.8625 | 3.7154 | 3.7761 | 3.9693 |
| (0.5, 0.167, 0.5) | −2.3807 | −2.2106 | −1.8713 | 3.6844 | 3.7097 | 3.9940 |
| (0.125, 0.333, 0.25) | −2.3717 | −2.2595 | −1.8628 | 3.7375 | 3.8137 | 3.9466 |
| (0.125, 0, −0.25) | −2.3707 | −2.2288 | −1.8631 | 3.7353 | 3.8124 | 3.9382 |
| (0.25, 0.333, 0) | −2.3691 | −2.2486 | −1.8634 | 3.7144 | 3.7793 | 3.9662 |
| (0, 0, 0.5) | −2.3694 | −2.2350 | −1.8635 | 3.7491 | 3.8271 | 3.9244 |
| (0.125, 0.333, 0.5) | −2.3714 | −2.2606 | −1.8635 | 3.7385 | 3.8115 | 3.9464 |
| (0.25, 0.333, −0.25) | −2.3684 | −2.2499 | −1.8636 | 3.7166 | 3.7759 | 3.9658 |
| (0.5, 0.5, 0.25) | −2.3662 | −2.2299 | −1.8714 | 3.6855 | 3.7230 | 3.9958 |
| (0.125, 0, 0.5) | −2.3712 | −2.2302 | −1.8644 | 3.7385 | 3.8104 | 3.9348 |
| (0.125, 0.333, 0) | −2.3716 | −2.2589 | −1.8645 | 3.7386 | 3.8147 | 3.9430 |
| (0, 0.167, −0.25) | −2.3685 | −2.2424 | −1.8647 | 3.7493 | 3.8278 | 3.9263 |
| (0, 0.167, 0.5) | −2.3683 | −2.2434 | −1.8648 | 3.7485 | 3.8255 | 3.9285 |
| (0.25, 0, 0) | −2.3767 | −2.2171 | −1.8648 | 3.7101 | 3.7721 | 3.9650 |
| (0.375, 0.167, 0.25) | −2.3769 | −2.2212 | −1.8648 | 3.6906 | 3.7313 | 3.9904 |
| (0.25, 0, 0.25) | −2.3773 | −2.2194 | −1.8649 | 3.7141 | 3.7684 | 3.9621 |
| (0.5, 0.333, −0.25) | −2.3704 | −2.2230 | −1.8710 | 3.6870 | 3.7163 | 3.9939 |
| (0.125, 0.333, −0.25) | −2.3711 | −2.2599 | −1.8652 | 3.7396 | 3.8124 | 3.9428 |
| (0.375, 0.167, 0) | −2.3768 | −2.2185 | −1.8652 | 3.6895 | 3.7330 | 3.9894 |
| (0.375, 0.167, 0.5) | −2.3754 | −2.2211 | −1.8653 | 3.6952 | 3.7261 | 3.9872 |
| (0.5, 0.333, 0) | −2.3706 | −2.2235 | −1.8705 | 3.6872 | 3.7167 | 3.9947 |
| (0.375, −0.167, −0.25) | −2.3814 | −2.2095 | −1.8746 | 3.6873 | 3.7330 | 3.9852 |
| (0.375, 0.167, −0.25) | −2.3753 | −2.2183 | −1.8655 | 3.6937 | 3.7282 | 3.9862 |
| (0.5, 0, 0.5) | −2.3889 | −2.2041 | −1.8709 | 3.6874 | 3.7023 | 3.9922 |
| (0.5, 0.167, −0.25) | −2.3813 | −2.2098 | −1.8705 | 3.6874 | 3.7069 | 3.9932 |
| (0.375, 0.333, 0) | −2.3682 | −2.2334 | −1.8659 | 3.6933 | 3.7377 | 3.9875 |
| (0.375, 0.333, 0.5) | −2.3677 | −2.2360 | −1.8659 | 3.6935 | 3.7366 | 3.9902 |
| (0.375, 0.333, 0.25) | −2.3684 | −2.2353 | −1.8660 | 3.6909 | 3.7400 | 3.9906 |
| (0.375, 0.333, −0.25) | −2.3676 | −2.2344 | −1.8661 | 3.6962 | 3.7338 | 3.9870 |
| (0.375, 0, 0) | −2.3845 | −2.2063 | −1.8688 | 3.6880 | 3.7293 | 3.9877 |
| (0.375, 0, −0.25) | −2.3837 | −2.2061 | −1.8698 | 3.6881 | 3.7289 | 3.9850 |
| (0.5, 0.5, 0) | −2.3665 | −2.2301 | −1.8708 | 3.6883 | 3.7198 | 3.9936 |
| (0, 0.333, 0.25) | −2.3711 | −2.2597 | −1.8666 | 3.7479 | 3.8262 | 3.9340 |
| (0.25, 0, −0.25) | −2.3761 | −2.2165 | −1.8668 | 3.7102 | 3.7722 | 3.9620 |
| (0.375, −0.167, 0.5) | −2.3813 | −2.2102 | −1.8752 | 3.6887 | 3.7316 | 3.9817 |
| (0.125, −0.167, 0) | −2.3686 | −2.2334 | −1.8669 | 3.7362 | 3.8131 | 3.9367 |
| (0.25, 0, 0.5) | −2.3766 | −2.2189 | −1.8669 | 3.7142 | 3.7686 | 3.9590 |
| (0.375, −0.333, 0.5) | −2.3699 | −2.2249 | −1.8762 | 3.6889 | 3.7397 | 3.9848 |
| (0.125, −0.167, −0.25) | −2.3681 | −2.2333 | −1.8678 | 3.7345 | 3.8120 | 3.9385 |
| (0, 0.333, 0.5) | −2.3709 | −2.2605 | −1.8679 | 3.7483 | 3.8241 | 3.9341 |
| (0, 0.333, 0) | −2.3714 | −2.2605 | −1.8681 | 3.7493 | 3.8277 | 3.9302 |
| (0.375, 0, 0.25) | −2.3847 | −2.2083 | −1.8686 | 3.6928 | 3.7243 | 3.9853 |
| (0, 0.333, −0.25) | −2.3710 | −2.2612 | −1.8691 | 3.7498 | 3.8255 | 3.9304 |
| (0.125, −0.167, 0.25) | −2.3692 | −2.2347 | −1.8691 | 3.7382 | 3.8126 | 3.9323 |
| (0.375, −0.167, 0) | −2.3814 | −2.2097 | −1.8731 | 3.6912 | 3.7297 | 3.9846 |
| (0.125, 0.5, 0.5) | −2.3725 | −2.2640 | −1.8694 | 3.7380 | 3.8126 | 3.9446 |
| (0.375, −0.333, −0.25) | −2.3702 | −2.2256 | −1.8751 | 3.6913 | 3.7377 | 3.9861 |
| (0.375, −0.333, 0.25) | −2.3712 | −2.2249 | −1.8750 | 3.6914 | 3.7376 | 3.9818 |
| (0, 0.5, 0.5) | −2.3739 | −2.2687 | −1.8696 | 3.7487 | 3.8241 | 3.9357 |
| (0.375, 0, 0.5) | −2.3839 | −2.2083 | −1.8696 | 3.6930 | 3.7239 | 3.9826 |
| (0.375, 0.5, 0.25) | −2.3669 | −2.2370 | −1.8710 | 3.6915 | 3.7430 | 3.9862 |
| (0.375, 0.5, 0.5) | −2.3662 | −2.2378 | −1.8713 | 3.6916 | 3.7425 | 3.9888 |
| (0.25, 0.5, 0.5) | −2.3688 | −2.2524 | −1.8700 | 3.7139 | 3.7799 | 3.9667 |
| (0.25, 0.5, −0.25) | −2.3691 | −2.2528 | −1.8700 | 3.7155 | 3.7789 | 3.9644 |
| (0.125, 0.5, −0.25) | −2.3725 | −2.2649 | −1.8701 | 3.7386 | 3.8136 | 3.9422 |
| (0.125, −0.167, 0.5) | −2.3685 | −2.2345 | −1.8701 | 3.7364 | 3.8115 | 3.9342 |
| (0.125, 0.5, 0.25) | −2.3728 | −2.2647 | −1.8702 | 3.7381 | 3.8141 | 3.9419 |
| (0.25, 0.5, 0.25) | −2.3696 | −2.2519 | −1.8702 | 3.7131 | 3.7818 | 3.9637 |
| (0, 0.5, 0.25) | −2.3739 | −2.2701 | −1.8703 | 3.7493 | 3.8252 | 3.9335 |
| (0.375, 0.5, 0) | −2.3666 | −2.2373 | −1.8703 | 3.6947 | 3.7395 | 3.9842 |
| (0.25, 0.5, 0) | −2.3699 | −2.2523 | −1.8705 | 3.7147 | 3.7808 | 3.9615 |
| (0.375, 0.5, −0.25) | −2.3662 | −2.2383 | −1.8708 | 3.6949 | 3.7390 | 3.9868 |
| (0.375, −0.167, 0.25) | −2.3816 | −2.2104 | −1.8737 | 3.6928 | 3.7279 | 3.9810 |
| (0.125, 0.5, 0) | −2.3729 | −2.2656 | −1.8710 | 3.7387 | 3.8151 | 3.9394 |
| (0, 0.5, 0) | −2.3738 | −2.2714 | −1.8711 | 3.7499 | 3.8264 | 3.9312 |
| (0.125, −0.333, −0.25) | −2.3690 | −2.2505 | −1.8714 | 3.7369 | 3.8130 | 3.9400 |
| (0.25, −0.167, 0) | −2.3737 | −2.2194 | −1.8716 | 3.7124 | 3.7726 | 3.9600 |
| (0.125, −0.333, 0) | −2.3702 | −2.2517 | −1.8722 | 3.7379 | 3.8149 | 3.9357 |
| (0.375, −0.333, 0) | −2.3717 | −2.2257 | −1.8740 | 3.6941 | 3.7352 | 3.9830 |
| (0.125, −0.333, 0.5) | −2.3688 | −2.2512 | −1.8727 | 3.7366 | 3.8118 | 3.9394 |
| (0.25, −0.167, 0.25) | −2.3746 | −2.2208 | −1.8730 | 3.7136 | 3.7720 | 3.9559 |
| (0.25, −0.167, −0.25) | −2.3731 | −2.2189 | −1.8731 | 3.7095 | 3.7738 | 3.9610 |
| (0.125, −0.333, 0.25) | −2.3702 | −2.2523 | −1.8734 | 3.7376 | 3.8138 | 3.9352 |
| (0.25, −0.333, 0) | −2.3705 | −2.2371 | −1.8745 | 3.7141 | 3.7775 | 3.9584 |
| (0.25, −0.167, 0.5) | −2.3742 | −2.2206 | −1.8746 | 3.7106 | 3.7734 | 3.9568 |
| (0.25, −0.333, −0.25) | −2.3687 | −2.2365 | −1.8749 | 3.7129 | 3.7770 | 3.9622 |
| (0.25, −0.333, 0.25) | −2.3703 | −2.2373 | −1.8757 | 3.7124 | 3.7787 | 3.9572 |
| (0.25, −0.333, 0.5) | −2.3684 | −2.2366 | −1.8762 | 3.7112 | 3.7782 | 3.9609 |

BoltzTraP2 returned −1.8583 eV for the valence band's top and 3.6801 eV for the conduction band's bottom. Their difference is a gap of 5.538 eV, against 5.525 eV in the run that relaxed the cell, which had rVV10 and other settings. A semilocal gap is too narrow, and a hybrid functional widens it by mixing in exact exchange. In separate runs in our DFT code, the dielectric-dependent hybrid of r²SCAN made this state's gap 4.555 eV wider than r²SCAN did, so for transport the two sides were moved that much further apart. That matters only for carriers that heat excites across it, and leaves the masses as they are.

A series can swing between its points, so 40 further k-points beside the edges were calculated and kept out of the fit:

| k | V1 calculated | V1 fitted | C1 calculated | C1 fitted |
| --- | --- | --- | --- | --- |
| (−0.005, 0.005, −0.018) | −1.8591 | −1.8591 | 3.7449 | 3.7449 |
| (0.014, −0.026, −0.013) | −1.8592 | −1.8593 | 3.7448 | 3.7448 |
| (−0.035, −0.016, 0.048) | −1.8593 | −1.8593 | 3.7441 | 3.7441 |
| (0.028, −0.068, 0.088) | −1.8607 | −1.8607 | 3.7456 | 3.7456 |
| (0.12, 0.005, −0.018) | −1.8606 | −1.8605 | 3.7351 | 3.7350 |
| (0.139, −0.026, −0.013) | −1.8620 | −1.8619 | 3.7320 | 3.7320 |
| (0.09, −0.016, 0.048) | −1.8603 | −1.8603 | 3.7397 | 3.7397 |
| (0.153, −0.068, 0.088) | −1.8641 | −1.8641 | 3.7312 | 3.7312 |
| (0.12, 0.171, −0.018) | −1.8598 | −1.8597 | 3.7371 | 3.7371 |
| (0.139, 0.14, −0.013) | −1.8593 | −1.8592 | 3.7333 | 3.7333 |
| (0.09, 0.15, 0.048) | −1.8592 | −1.8592 | 3.7405 | 3.7405 |
| (0.153, 0.099, 0.088) | −1.8588 | −1.8588 | 3.7303 | 3.7303 |
| (0.12, 0.171, 0.232) | −1.8586 | −1.8587 | 3.7370 | 3.7370 |
| (0.139, 0.14, 0.237) | −1.8584 | −1.8585 | 3.7341 | 3.7341 |
| (0.09, 0.15, 0.298) | −1.8595 | −1.8596 | 3.7415 | 3.7416 |
| (0.153, 0.099, 0.338) | −1.8599 | −1.8600 | 3.7334 | 3.7333 |
| (0.245, 0.171, 0.232) | −1.8594 | −1.8593 | 3.7138 | 3.7138 |
| (0.264, 0.14, 0.237) | −1.8603 | −1.8603 | 3.7100 | 3.7101 |
| (0.215, 0.15, 0.298) | −1.8592 | −1.8591 | 3.7210 | 3.7210 |
| (0.278, 0.099, 0.338) | −1.8622 | −1.8623 | 3.7093 | 3.7093 |
| (0.495, 0.005, −0.018) | −1.8704 | −1.8705 | 3.6801 | 3.6801 |
| (−0.486, −0.026, −0.013) | −1.8703 | −1.8704 | 3.6802 | 3.6802 |
| (0.465, −0.016, 0.048) | −1.8704 | −1.8704 | 3.6812 | 3.6812 |
| (−0.472, −0.068, 0.088) | −1.8697 | −1.8699 | 3.6817 | 3.6818 |
| (0.495, 0.005, 0.232) | −1.8705 | −1.8706 | 3.6828 | 3.6827 |
| (−0.486, −0.026, 0.237) | −1.8705 | −1.8705 | 3.6833 | 3.6834 |
| (0.465, −0.016, 0.298) | −1.8705 | −1.8705 | 3.6862 | 3.6858 |
| (−0.472, −0.068, 0.338) | −1.8701 | −1.8701 | 3.6868 | 3.6867 |
| (0.495, 0.171, −0.018) | −1.8701 | −1.8702 | 3.6834 | 3.6834 |
| (−0.486, 0.14, −0.013) | −1.8707 | −1.8708 | 3.6827 | 3.6826 |
| (0.465, 0.15, 0.048) | −1.8691 | −1.8692 | 3.6821 | 3.6821 |
| (−0.472, 0.099, 0.088) | −1.8712 | −1.8713 | 3.6807 | 3.6807 |
| (0.495, 0.171, 0.232) | −1.8709 | −1.8709 | 3.6807 | 3.6808 |
| (−0.486, 0.14, 0.237) | −1.8716 | −1.8716 | 3.6804 | 3.6805 |
| (0.465, 0.15, 0.298) | −1.8696 | −1.8696 | 3.6826 | 3.6826 |
| (−0.472, 0.099, 0.338) | −1.8719 | −1.8719 | 3.6818 | 3.6822 |
| (0.495, 0.338, 0.232) | −1.8712 | −1.8712 | 3.6833 | 3.6833 |
| (−0.486, 0.307, 0.237) | −1.8721 | −1.8720 | 3.6827 | 3.6828 |
| (0.465, 0.317, 0.298) | −1.8699 | −1.8700 | 3.6831 | 3.6830 |
| (−0.472, 0.265, 0.338) | −1.8732 | −1.8731 | 3.6815 | 3.6815 |

Over all the bands, weighted by how near each level is to its edge, the root mean square miss is 0.1 meV. The series doesn't overshoot the calculated edges.

### Valleys and band edges

A valley is a minimum of a band's distance from the gap. Minima with a barrier of under 15 meV between them count as one valley, which is placed at a point of symmetry if it holds one, and its depth is that of its lowest point. These lie within 0.3 eV of their edge. Copies are those that symmetry makes, less any that are joined in that way, and more copies or bands hold more carriers at the same energy.

| Carriers | k | Depth (eV) | Copies | Bands |
| --- | --- | --- | --- | --- |
| holes | (0, 0, 0) | 0.000 | 1 | 1 |
| electrons | (0.5, 0, 0) | 0.000 | 1 | 1 |
| electrons | (0.5, 0, 0.5) | 0.022 | 1 | 1 |
| electrons | (0, 0, 0.5) | 0.244 | 1 | 1 |

The highest valence band is 0.02 eV wide among the calculated points, and the lowest conduction band 0.07 eV.

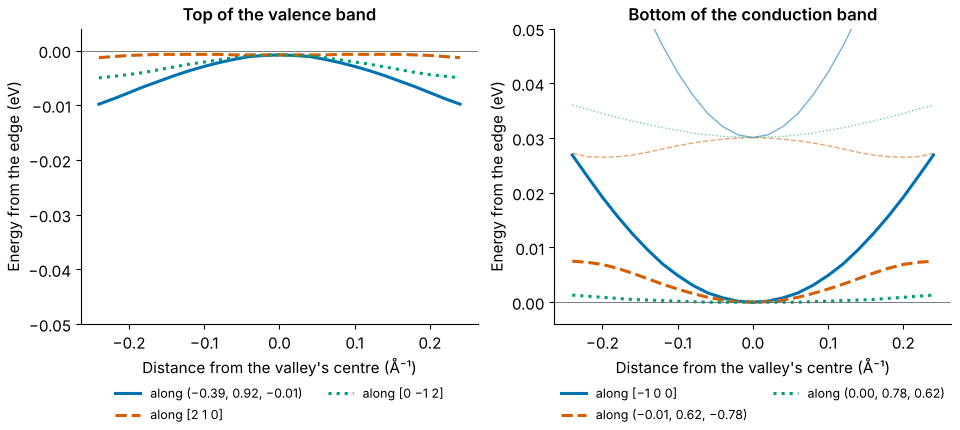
The interpolated bands of Y2Si3Se3F30 (F2) near each edge, in r²SCAN, along the three principal axes of that side's conductivity. Thick lines are the band at the edge, and thin ones any of the next three that come into view. The two panels have their own scales.

The band at the holes' edge, in eV from that edge, through k = (0, 0, 0):

| Distance (Å⁻¹) | Along (−0.39, 0.92, −0.01) | Along [2 1 0] | Along [0 −1 2] |
| --- | --- | --- | --- |
| −0.24 | −0.0098 | −0.0013 | −0.0050 |
| −0.22 | −0.0088 | −0.0011 | −0.0047 |
| −0.20 | −0.0077 | −0.0009 | −0.0044 |
| −0.18 | −0.0066 | −0.0008 | −0.0040 |
| −0.16 | −0.0056 | −0.0007 | −0.0035 |
| −0.14 | −0.0046 | −0.0007 | −0.0030 |
| −0.12 | −0.0037 | −0.0007 | −0.0025 |
| −0.10 | −0.0029 | −0.0007 | −0.0021 |
| −0.08 | −0.0022 | −0.0007 | −0.0017 |
| −0.06 | −0.0016 | −0.0008 | −0.0013 |
| −0.04 | −0.0011 | −0.0008 | −0.0010 |
| −0.02 | −0.0009 | −0.0008 | −0.0009 |
| 0.00 | −0.0008 | −0.0008 | −0.0008 |
| 0.02 | −0.0009 | −0.0008 | −0.0009 |
| 0.04 | −0.0011 | −0.0008 | −0.0010 |
| 0.06 | −0.0016 | −0.0008 | −0.0013 |
| 0.08 | −0.0022 | −0.0007 | −0.0017 |
| 0.10 | −0.0029 | −0.0007 | −0.0021 |
| 0.12 | −0.0037 | −0.0007 | −0.0025 |
| 0.14 | −0.0046 | −0.0007 | −0.0030 |
| 0.16 | −0.0056 | −0.0007 | −0.0035 |
| 0.18 | −0.0066 | −0.0008 | −0.0040 |
| 0.20 | −0.0077 | −0.0009 | −0.0044 |
| 0.22 | −0.0088 | −0.0011 | −0.0047 |
| 0.24 | −0.0098 | −0.0013 | −0.0050 |

Its rise is its mean move away from the gap at ±0.04 Å⁻¹, and a parabola has m/mₑ = 3.81 eV Å² × k² over that rise. These masses are the fitted series' at this one point, and the next section's average over all the warm carriers.

| Along | Rise (meV) | Mass (mₑ) |
| --- | --- | --- |
| (−0.39, 0.92, −0.01) | 0.30 | 20 |
| [2 1 0] | 0.00 | flat |
| [0 −1 2] | 0.20 | flat |

The band at the electrons' edge, in eV from that edge, through k = (0.5, 0, 0):

| Distance (Å⁻¹) | Along [−1 0 0] | Along (−0.01, 0.62, −0.78) | Along (0.00, 0.78, 0.62) |
| --- | --- | --- | --- |
| −0.24 | 0.0269 | 0.0075 | 0.0013 |
| −0.22 | 0.0230 | 0.0073 | 0.0011 |
| −0.20 | 0.0192 | 0.0069 | 0.0009 |
| −0.18 | 0.0157 | 0.0062 | 0.0007 |
| −0.16 | 0.0125 | 0.0053 | 0.0005 |
| −0.14 | 0.0096 | 0.0043 | 0.0004 |
| −0.12 | 0.0070 | 0.0033 | 0.0003 |
| −0.10 | 0.0049 | 0.0024 | 0.0002 |
| −0.08 | 0.0031 | 0.0016 | 0.0001 |
| −0.06 | 0.0017 | 0.0009 | 0.0000 |
| −0.04 | 0.0008 | 0.0004 | 0.0000 |
| −0.02 | 0.0002 | 0.0001 | 0.0000 |
| 0.00 | 0.0000 | 0.0000 | 0.0000 |
| 0.02 | 0.0002 | 0.0001 | 0.0000 |
| 0.04 | 0.0008 | 0.0004 | 0.0000 |
| 0.06 | 0.0017 | 0.0009 | 0.0000 |
| 0.08 | 0.0031 | 0.0016 | 0.0001 |
| 0.10 | 0.0049 | 0.0024 | 0.0002 |
| 0.12 | 0.0070 | 0.0033 | 0.0003 |
| 0.14 | 0.0096 | 0.0043 | 0.0004 |
| 0.16 | 0.0125 | 0.0053 | 0.0005 |
| 0.18 | 0.0157 | 0.0062 | 0.0007 |
| 0.20 | 0.0192 | 0.0069 | 0.0009 |
| 0.22 | 0.0230 | 0.0073 | 0.0011 |
| 0.24 | 0.0269 | 0.0075 | 0.0013 |

Its rises and masses are found in the same way.

| Along | Rise (meV) | Mass (mₑ) |
| --- | --- | --- |
| [−1 0 0] | 0.80 | 7.6 |
| (−0.01, 0.62, −0.78) | 0.40 | 15 |
| (0.00, 0.78, 0.62) | 0.00 | flat |

### Effective masses

The mass that counts for conduction averages over every valley and band that the carriers occupy. With one time τ between collisions, σ = ne²τ/m, so the calculated σ/τ and n give the tensor 1/m without any knowledge of τ.

For holes at 300 K, BoltzTraP2 returned these densities and conductivities, with σ/τ in 10¹⁶ S/(m s):

| Fermi level into the band (eV) | Holes per cm³ | xx | xy | xz | yy | yz | zz |
| --- | --- | --- | --- | --- | --- | --- | --- |
| −0.320 | 1.09×10¹⁶ | 0.0001 | 0.0000 | 0.0000 | 0.0001 | 0.0000 | 0.0000 |
| −0.300 | 2.35×10¹⁶ | 0.0002 | −0.0001 | 0.0000 | 0.0003 | 0.0000 | 0.0000 |
| −0.280 | 5.10×10¹⁶ | 0.0004 | −0.0001 | 0.0000 | 0.0007 | 0.0000 | 0.0001 |
| −0.260 | 1.11×10¹⁷ | 0.0009 | −0.0003 | 0.0000 | 0.0015 | 0.0000 | 0.0002 |
| −0.240 | 2.40×10¹⁷ | 0.0020 | −0.0007 | −0.0001 | 0.0033 | −0.0001 | 0.0003 |
| −0.220 | 5.19×10¹⁷ | 0.0043 | −0.0014 | −0.0002 | 0.0071 | −0.0002 | 0.0007 |
| −0.200 | 1.13×10¹⁸ | 0.0093 | −0.0031 | −0.0004 | 0.0153 | −0.0004 | 0.0016 |
| −0.180 | 2.44×10¹⁸ | 0.0201 | −0.0066 | −0.0009 | 0.0332 | −0.0008 | 0.0035 |
| −0.160 | 5.28×10¹⁸ | 0.0436 | −0.0144 | −0.0018 | 0.0718 | −0.0017 | 0.0075 |
| −0.140 | 1.14×10¹⁹ | 0.0941 | −0.0311 | −0.0040 | 0.1550 | −0.0036 | 0.0163 |
| −0.120 | 2.47×10¹⁹ | 0.2025 | −0.0668 | −0.0086 | 0.3335 | −0.0077 | 0.0350 |
| −0.100 | 5.31×10¹⁹ | 0.4322 | −0.1424 | −0.0182 | 0.7116 | −0.0165 | 0.0746 |

Between those rows, the 1.0×10¹⁷ holes per cm³ of a net doping of 10¹⁷ have this σ/τ, in the same unit:

```
    0.000826    -0.000273    -0.000035
   -0.000273     0.001360    -0.000032
   -0.000035    -0.000032     0.000143
```

Dividing by ne²/mₑ = 0.2818, also in that unit, gives 1/m in 1/mₑ:

```
    0.00293    -0.00097    -0.00012
   -0.00097     0.00483    -0.00011
   -0.00012    -0.00011     0.00051
```

Its principal masses are over 30 along (−0.39, 0.92, −0.01), over 30 along [2 1 0] and over 30 along [0 −1 2]. The conductivity mass of grains side by side is their harmonic mean, 363 mₑ, which says only that the band is flat and its carriers are localised. The Fermi level lies 0.263 eV from the edge, inside the gap, where one parabolic band of free electrons would hold 9.73×10¹⁴ per cm³. The density-of-states mass is therefore (1.00×10¹⁷/9.73×10¹⁴)^(2/3) = 21.9 mₑ.

With four different tenths of the k-points left out of the fit, though never the two at the edges, the conductivity mass is 364.3, 363.3, 363.1 and 362.9. Its largest change, 1.4 mₑ, is taken as the error from the sampling.

For electrons at 300 K, BoltzTraP2 returned these densities and conductivities, with σ/τ in 10¹⁶ S/(m s):

| Fermi level into the band (eV) | Electrons per cm³ | xx | xy | xz | yy | yz | zz |
| --- | --- | --- | --- | --- | --- | --- | --- |
| −0.310 | 1.03×10¹⁶ | 0.0030 | 0.0000 | 0.0000 | 0.0001 | 0.0000 | 0.0001 |
| −0.290 | 2.23×10¹⁶ | 0.0064 | 0.0000 | −0.0001 | 0.0001 | −0.0001 | 0.0002 |
| −0.270 | 4.83×10¹⁶ | 0.0140 | 0.0001 | −0.0002 | 0.0003 | −0.0002 | 0.0004 |
| −0.250 | 1.05×10¹⁷ | 0.0303 | 0.0001 | −0.0004 | 0.0006 | −0.0003 | 0.0008 |
| −0.230 | 2.27×10¹⁷ | 0.0657 | 0.0003 | −0.0008 | 0.0014 | −0.0007 | 0.0017 |
| −0.210 | 4.92×10¹⁷ | 0.1423 | 0.0007 | −0.0018 | 0.0030 | −0.0016 | 0.0038 |
| −0.190 | 1.07×10¹⁸ | 0.3085 | 0.0015 | −0.0039 | 0.0065 | −0.0035 | 0.0082 |
| −0.170 | 2.31×10¹⁸ | 0.6683 | 0.0032 | −0.0085 | 0.0141 | −0.0076 | 0.0177 |
| −0.150 | 5.00×10¹⁸ | 1.4473 | 0.0070 | −0.0183 | 0.0306 | −0.0164 | 0.0382 |
| −0.130 | 1.08×10¹⁹ | 3.1306 | 0.0151 | −0.0395 | 0.0662 | −0.0353 | 0.0825 |
| −0.110 | 2.34×10¹⁹ | 6.7550 | 0.0324 | −0.0848 | 0.1427 | −0.0759 | 0.1773 |
| −0.090 | 5.02×10¹⁹ | 14.4995 | 0.0690 | −0.1802 | 0.3058 | −0.1615 | 0.3772 |

Between those rows, the 1.0×10¹⁷ electrons per cm³ of a net doping of 10¹⁷ have this σ/τ, in the same unit:

```
    0.028933     0.000140    -0.000366
    0.000140     0.000612    -0.000328
   -0.000366    -0.000328     0.000765
```

Dividing by ne²/mₑ = 0.2818, also in that unit, gives 1/m in 1/mₑ:

```
    0.10268     0.00050    -0.00130
    0.00050     0.00217    -0.00116
   -0.00130    -0.00116     0.00271
```

Its principal masses are 9.7 along [1 0 0], over 30 along (0.01, −0.62, 0.78) and over 30 along (0.00, 0.78, 0.62). The conductivity mass of grains side by side is their harmonic mean, 27.9 mₑ. The Fermi level lies 0.251 eV from the edge, inside the gap, where one parabolic band of free electrons would hold 1.51×10¹⁵ per cm³. The density-of-states mass is therefore (1.00×10¹⁷/1.51×10¹⁵)^(2/3) = 16.3 mₑ.

With four different tenths of the k-points left out of the fit, though never the two at the edges, the conductivity mass is 28.00, 27.89, 27.98 and 27.89. Its largest change, 0.11 mₑ, is taken as the error from the sampling. BoltzTraP2's four fits and sums, for both carriers, took 14 s on 4 CPUs (AMD EPYC).

Hotter carriers reach further from the edge, where a band is no longer a parabola and other valleys begin:

| Carriers | T (K) | Lightest | Middle | Heaviest | Conductivity mass | Density-of-states mass |
| --- | --- | --- | --- | --- | --- | --- |
| holes | 300 | over 30 | over 30 | over 30 | over 30 | 21.9 |
| holes | 600 | over 30 | over 30 | over 30 | over 30 | 12.4 |
| holes | 900 | over 30 | over 30 | over 30 | over 30 | 8.65 |
| electrons | 300 | 9.74 | over 30 | over 30 | 27.9 | 16.3 |
| electrons | 600 | 13.8 | over 30 | over 30 | over 30 | 11.9 |
| electrons | 900 | 18.5 | over 30 | over 30 | over 30 | 9.58 |

### Polarons

A carrier in a polar crystal polarises the ions round it, and drags that cloud along. The coupling comes from the gap between the electronic permittivity ε∞ and the static one ε₀, which were calculated with the infrared response:

```
    2.017    -0.006    -0.024
   -0.006     2.087    -0.012
   -0.024    -0.012     2.069
```

```
    4.666     0.101    -0.455
    0.101     5.080    -0.271
   -0.455    -0.271     4.501
```

For long waves along x, y and z the longitudinal modes are the zeros of ε(ω), and each contributes a part of 1/ε∞ − 1/ε₀, here divided by three for the mean over the directions. The strongest are:

| Wave along | Energy (meV) | Frequency (THz) | Part of 1/ε∞ − 1/ε₀ |
| --- | --- | --- | --- |
| y | 93.6 | 22.64 | 0.0205 |
| z | 101.4 | 24.51 | 0.0143 |
| x | 96.7 | 23.38 | 0.0122 |
| y | 52.3 | 12.65 | 0.0101 |
| x | 50.7 | 12.26 | 0.0084 |
| z | 50.9 | 12.31 | 0.0071 |
| y | 34.7 | 8.39 | 0.0067 |
| y | 96.3 | 23.29 | 0.0064 |
| x | 98.9 | 23.91 | 0.0063 |
| z | 48.9 | 11.82 | 0.0047 |
| x | 30.3 | 7.33 | 0.0046 |
| x | 95.4 | 23.07 | 0.0044 |
| x | 32.2 | 7.78 | 0.0037 |
| x | 42.3 | 10.22 | 0.0035 |
| y | 56.2 | 13.58 | 0.0033 |
| x | 46.0 | 11.13 | 0.0031 |
| z | 88.9 | 21.50 | 0.0029 |
| x | 26.9 | 6.49 | 0.0027 |
| z | 44.1 | 10.66 | 0.0026 |
| z | 47.0 | 11.36 | 0.0025 |
| x | 129.0 | 31.18 | 0.0025 |
| z | 44.3 | 10.72 | 0.0024 |
| z | 45.7 | 11.04 | 0.0024 |
| z | 59.1 | 14.29 | 0.0024 |
| x | 61.3 | 14.82 | 0.0023 |
| y | 28.7 | 6.95 | 0.0023 |
| y | 30.5 | 7.38 | 0.0023 |
| y | 91.2 | 22.05 | 0.0023 |
| y | 126.4 | 30.56 | 0.0023 |
| z | 46.2 | 11.17 | 0.0023 |

All of them add up to 0.2750. They are replaced by the one phonon that a slow carrier would absorb as often, which is 43.4 meV at 300 K.

The holes have a mass over 30, so they are localised already, and the models of a polaron and a hydrogen-like dopant don't apply to them.

For electrons, with their conductivity mass at 300 K, Fröhlich's coupling is α = (1/ε∞ − 1/ε₀) √(m Ry/ħω) = 0.2750 × √(27.9 × 13.606/0.0434) = 25.71. Feynman's model ties the carrier by a spring to a second particle that stands for the cloud, and chooses its two frequencies v and w, in units of ω, to make the energy least. At 0 K they are 91.78 and 1.02, which binds the polaron by 3170 meV. At 300 K the free energy is least for 94.65 and 1.12. The length √(ħ/mω) is 2.5 Å, so the radius is 2.5 × √(3v/(2(v² − w²))) = 0.32 Å. That is under 5 Å, no more than a few bonds, so the continuum fails: its binding isn't to be believed, and its mass and mobility aren't given. Such a carrier is likely to trap itself on one site and move by hopping.

| Carriers | T (K) | Phonon (meV) | α | v | w | Radius (Å) |
| --- | --- | --- | --- | --- | --- | --- |
| electrons | 300 | 43.4 | 25.71 | 94.65 | 1.12 | 0.32 |
| electrons | 600 | 46.4 | 24.87 | 90.32 | 1.57 | 0.31 |
| electrons | 900 | 46.8 | 24.76 | 91.22 | 2.40 | 0.31 |

The model takes one round, parabolic band, with its mass at 300 K in every row, and one phonon, and leaves out the short-range pull of the lattice, which can trap a carrier even where the radius is large.

### The undoped crystal, and its dopants

A band holds carriers as N = 2(m kT/2πħ²)^(3/2) levels at its edge would, with m the density-of-states mass above. Heat then excites nᵢ = √(N_c N_v) exp(−E_g/2kT) of each kind. The gap is 5.538 + 4.555 = 10.093 eV, with the correction from the dielectric-dependent hybrid of r²SCAN, and is kept at its value for atoms at rest. Hybrids differ in how much exact exchange they mix in, and so in the gap. In the calculation of this polymorph's optics, HSE06 widens it by 6.769 − 5.527 = 1.242 eV. That would multiply nᵢ at 300 K by exp((4.555 − 1.242) eV/2kT), which is about 6.7×10²⁷, and shows how uncertain nᵢ is.

| T (K) | N_c (per cm³) | N_v (per cm³) | E_g/2kT | nᵢ (per cm³) | Fermi level above the valence top (eV) |
| --- | --- | --- | --- | --- | --- |
| 300 | 1.66×10²¹ | 2.58×10²¹ | 195.22 | 3.42×10⁻⁶⁴ | 5.052 |
| 600 | 2.93×10²¹ | 3.09×10²¹ | 97.61 | 1.22×10⁻²¹ | 5.048 |
| 900 | 3.86×10²¹ | 3.32×10²¹ | 65.07 | 1.97×10⁻⁷ | 5.041 |

A singly charged donor that kept the band's shape would hold one of its electrons as a hydrogen atom does. With the mean static permittivity of 4.749, it is bound by 13.606 eV × 27.9/4.749² = 16800 meV, at a radius of 0.529 Å × 4.749/27.9 = 0.090 Å. That is under 5 Å, too small for this picture, so the real level depends on the dopant and is likely to be deep.

### Limits

A mass's error bar is its largest change when a tenth of the k-points is left out of the fit. That covers the sampling alone, and not the functional or the model. Spin–orbit coupling is left out of F2-1, though heavy elements make up much of a band edge in the run that relaxed the cell, so that side's mass is uncertain. No Boltzmann mobility is given for holes. The holes' conductivity mass is over 3 electron masses, so they would go only about an atomic spacing between collisions, and band transport doesn't describe them. No Boltzmann mobility is given for electrons. The electrons' conductivity mass is over 3 electron masses, so they would go only about an atomic spacing between collisions, and band transport doesn't describe them. Whether the crystal can be doped is a question for its defects.
